# The orderings of Np5Ge4F28 on framework F3

The nominal charges in Np5Ge4F28 are Np +4, Ge +2 and F -1. This lists ways in which its elements can be arranged on one framework, each relaxed, atoms and cell together. These energies come from the open learned potential PET-OMat (pet-omat-s v1.0.0), an open potential that learned PBE, not from DFT, and are for static structures at zero pressure.

Framework F3 was taken from state S13. In its cell of 37 atoms, Ge and Np share sites, which gives 126 arrangements. With the shared sites taken as alike it has space group P1, and 1 symmetry operations map the cell on itself. Symmetry leaves 126 distinct ones, and all were relaxed. In 115 the atoms left the framework as they relaxed.

The mean cell, in Å and degrees: a 8.666, b 8.868, c 8.762, α 93.1, β 94.0, γ 95.6
Its other atoms, in fractional coordinates:
F 0.735 0.131 0.314
F 0.551 0.944 0.857
F 0.690 0.217 0.026
F 0.713 0.825 0.356
F 0.188 0.989 0.983
F 0.536 0.133 0.563
F 0.240 0.433 0.207
F 0.229 0.514 0.724
F 0.212 0.697 0.068
F 0.099 0.269 0.885
F 0.992 0.364 0.437
F 0.342 0.778 0.430
F 0.416 0.348 0.957
F 0.453 0.615 0.970
F 0.194 0.202 0.615
F 0.470 0.956 0.187
F 0.862 0.002 0.895
F 0.927 0.480 0.003
F 0.723 0.730 0.037
F 0.999 0.781 0.753
F 0.957 0.969 0.180
F 0.855 0.147 0.629
F 0.690 0.481 0.266
F 0.673 0.448 0.754
F 0.224 0.153 0.320
F 0.292 0.934 0.682
F 0.004 0.920 0.496
F 0.013 0.696 0.302
The shared sites:
1 0.741 0.278 0.499
2 0.875 0.726 0.445
3 0.225 0.348 0.456
4 0.498 0.895 0.635
5 0.705 0.975 0.088
6 0.067 0.017 0.760
7 0.199 0.916 0.213
8 0.222 0.493 0.958
9 0.660 0.467 0.996

Each line gives the elements on the shared sites in that order, the space group before relaxing if it isn't P1, the number of arrangements that symmetry makes the same as this one, the relaxed volume in Å³/atom, and the energy in meV per atom above the lowest state of Np5Ge4F28 that the search found. These are the 100 lowest of the 126, in no order.

Ge Np Np Np Ge Np Ge Ge Np, ×1, 19.01, +37.5, left the framework
Ge Np Ge Np Ge Ge Np Np Np, ×1, 19.64, +47.0, left the framework
Np Np Np Ge Ge Ge Np Np Ge, ×1, 18.33, +45.4, left the framework
Np Ge Np Ge Ge Np Ge Np Np, ×1, 17.99, +29.7, left the framework
Np Ge Np Np Ge Ge Np Np Ge, ×1, 17.99, +43.8, left the framework
Np Ge Ge Np Ge Np Np Np Ge, ×1, 19.25, +36.3, left the framework
Np Ge Np Ge Ge Np Np Ge Np, ×1, 18.39, +49.9, left the framework
Np Np Ge Np Ge Ge Ge Np Np, ×1, 19.11, +47.9, left the framework
Np Np Ge Ge Ge Np Np Np Ge, ×1, 20.19, +45.5, left the framework
Ge Ge Np Ge Ge Np Np Np Np, ×1, 16.94, +28.3, left the framework
Ge Ge Np Ge Np Np Ge Np Np, ×1, 17.20, +4.1
Ge Np Np Ge Np Ge Np Np Ge, ×1, 18.46, +45.0, left the framework
Ge Ge Np Np Np Ge Np Np Ge, ×1, 17.65, +30.6, left the framework
Np Ge Ge Ge Np Ge Np Np Np, ×1, 17.38, +49.0
Np Np Ge Ge Np Np Ge Np Ge, ×1, 18.13, +31.5, left the framework
Np Ge Np Np Np Ge Np Ge Ge, ×1, 17.84, +47.1, left the framework
Np Np Np Ge Np Ge Np Ge Ge, ×1, 20.20, +46.9, left the framework
Np Ge Ge Np Np Np Ge Np Ge, ×1, 18.38, +49.9, left the framework
Np Ge Np Ge Np Np Ge Ge Np, ×1, 18.30, +42.3, left the framework
Np Np Ge Ge Np Np Np Ge Ge, ×1, 17.72, +45.4, left the framework
Np Np Np Ge Np Ge Ge Np Ge, ×1, 17.92, +40.2, left the framework
Np Ge Ge Np Np Np Np Ge Ge, ×1, 16.66, +35.0, left the framework
Ge Ge Np Ge Np Np Np Ge Np, ×1, 18.86, +41.1
Ge Np Ge Np Np Ge Ge Np Np, ×1, 19.69, +39.6, left the framework
Ge Ge Ge Np Np Np Np Np Ge, ×1, 18.07, +36.4
Ge Np Ge Ge Np Np Np Np Ge, ×1, 17.60, +18.4, left the framework
Np Ge Np Ge Np Np Ge Np Ge, ×1, 18.54, +36.7, left the framework
Ge Np Np Np Np Np Ge Ge Ge, ×1, 18.07, +33.7, left the framework
Ge Np Ge Ge Np Np Ge Np Np, ×1, 19.16, +40.0, left the framework
Ge Ge Np Np Np Ge Np Ge Np, ×1, 17.88, +49.6, left the framework
Ge Np Np Ge Np Ge Np Ge Np, ×1, 18.96, +34.7, left the framework
Ge Ge Ge Np Np Np Ge Np Np, ×1, 18.70, +21.3, left the framework
Ge Np Ge Np Np Ge Np Np Ge, ×1, 18.84, +50.0, left the framework
Ge Np Ge Ge Np Np Np Ge Np, ×1, 18.37, +28.2, left the framework
Ge Ge Np Np Np Ge Ge Np Np, ×1, 17.09, +42.7, left the framework
Ge Np Np Ge Np Ge Ge Np Np, ×1, 17.71, +41.3, left the framework
Ge Ge Ge Np Np Np Np Ge Np, ×1, 19.07, +25.8, left the framework
Ge Ge Np Ge Np Np Np Np Ge, ×1, 17.43, +12.4
Np Ge Np Ge Np Np Np Ge Ge, ×1, 19.66, +33.3, left the framework
Np Ge Np Np Np Ge Ge Ge Np, ×1, 19.55, +45.1, left the framework
Np Np Ge Ge Ge Np Ge Np Np, ×1, 19.42, +28.7, left the framework
Np Np Np Np Ge Np Ge Ge Ge, ×1, 18.69, +49.2, left the framework
Np Np Ge Np Ge Ge Np Np Ge, ×1, 18.24, +37.1, left the framework
Np Np Np Ge Ge Ge Np Ge Np, ×1, 20.17, +48.8, left the framework
Np Ge Ge Np Ge Np Ge Np Np, ×1, 19.02, +42.7, left the framework
Ge Np Np Ge Ge Ge Np Np Np, ×1, 18.02, +32.8, left the framework
Ge Np Np Np Ge Np Ge Np Ge, ×1, 19.50, +46.8, left the framework
Ge Ge Ge Np Ge Np Np Np Np, ×1, 18.33, +30.3
Ge Np Np Np Ge Np Np Ge Ge, ×1, 18.38, +48.0, left the framework
Ge Np Ge Ge Ge Np Np Np Np, ×1, 19.69, +33.6, left the framework
Np Ge Np Np Ge Ge Ge Np Np, ×1, 18.99, +41.3, left the framework
Np Ge Np Ge Ge Np Np Np Ge, ×1, 18.06, +40.0, left the framework
Np Np Np Ge Ge Ge Ge Np Np, ×1, 18.35, +33.3, left the framework
Np Ge Ge Np Ge Np Np Ge Np, ×1, 19.12, +43.6, left the framework
Ge Np Np Ge Np Np Np Ge Ge, ×1, 18.89, +49.6, left the framework
Ge Np Np Np Np Ge Ge Ge Np, ×1, 19.77, +48.1, left the framework
Ge Ge Ge Ge Np Np Np Np Np, ×1, 18.30, +2.6
Np Ge Ge Ge Np Np Np Ge Np, ×1, 17.64, +31.5, left the framework
Np Ge Np Ge Np Ge Ge Np Np, ×1, 17.26, +27.1, left the framework
Np Ge Ge Ge Np Np Ge Np Np, ×1, 17.75, +25.6, left the framework
Np Np Ge Ge Np Ge Np Np Ge, ×1, 19.36, +35.8, left the framework
Np Ge Ge Np Np Ge Np Np Ge, ×1, 17.79, +30.2, left the framework
Np Np Np Ge Np Np Ge Ge Ge, ×1, 20.13, +42.0, left the framework
Np Ge Np Ge Np Ge Np Ge Np, ×1, 17.30, +24.1, left the framework
Ge Ge Np Ge Np Ge Np Np Np, ×1, 18.75, +30.8, left the framework
Ge Np Np Ge Np Np Ge Np Ge, ×1, 18.22, +36.7, left the framework
Ge Np Np Np Ge Ge Ge Np Np, ×1, 19.14, +33.1, left the framework
Ge Np Ge Np Ge Np Np Ge Np, ×1, 19.90, +49.8, left the framework
Ge Np Np Ge Ge Np Np Np Ge, ×1, 18.20, +40.3, left the framework
Np Np Np Ge Ge Np Np Ge Ge, ×1, 19.39, +40.1, left the framework
Np Ge Ge Ge Ge Np Np Np Np, ×1, 18.55, +32.4
Np Ge Np Np Ge Np Np Ge Ge, ×1, 19.60, +51.5, left the framework
Np Np Np Ge Ge Np Ge Np Ge, ×1, 18.04, +37.3, left the framework
Np Ge Np Ge Ge Ge Np Np Np, ×1, 18.99, +49.5, left the framework
Np Ge Np Np Ge Np Ge Np Ge, ×1, 18.41, +32.3, left the framework
Ge Np Np Np Ge Ge Np Ge Np, ×1, 18.76, +40.2, left the framework
Ge Np Ge Np Ge Np Ge Np Np, ×1, 19.16, +39.3, left the framework
Np Np Ge Np Ge Np Np Ge Ge, ×1, 17.59, +47.7, left the framework
Ge Np Ge Np Ge Np Np Np Ge, ×1, 19.03, +32.5, left the framework
Ge Ge Np Np Ge Np Np Ge Np, ×1, 19.52, +42.1, left the framework
Ge Np Np Ge Ge Np Ge Np Np, ×1, 19.35, +32.4, left the framework
Ge Ge Np Np Ge Np Ge Np Np, ×1, 19.48, +41.0, left the framework
Np Ge Np Np Ge Np Ge Ge Np, ×1, 18.86, +46.7, left the framework
Np Np Ge Ge Ge Ge Np Np Np, ×1, 19.29, +43.5, left the framework
Np Np Np Np Ge Ge Np Ge Ge, ×1, 20.08, +46.2, left the framework
Np Np Ge Np Ge Np Ge Np Ge, ×1, 19.64, +51.2, left the framework
Np Ge Ge Np Ge Ge Np Np Np, ×1, 18.22, +49.4, left the framework
Np Np Np Ge Ge Np Ge Ge Np, ×1, 19.62, +30.7, left the framework
Np Np Ge Ge Np Ge Ge Np Np, ×1, 17.83, +51.4, left the framework
Np Np Np Np Np Ge Ge Ge Ge, ×1, 17.82, +49.7, left the framework
Np Ge Ge Ge Np Np Np Np Ge, ×1, 19.07, +14.6
Ge Np Np Np Np Ge Ge Np Ge, ×1, 20.17, +42.3, left the framework
Ge Np Np Np Np Ge Np Ge Ge, ×1, 18.79, +38.9, left the framework
Ge Ge Np Np Np Np Ge Ge Np, ×1, 18.95, +37.0, left the framework
Ge Np Ge Ge Np Ge Np Np Np, ×1, 18.52, +27.8, left the framework
Ge Ge Ge Np Np Ge Np Np Np, ×1, 19.28, +23.8, left the framework
Ge Np Np Ge Np Np Ge Ge Np, ×1, 19.62, +40.0, left the framework
Ge Np Ge Np Np Np Ge Np Ge, ×1, 19.45, +24.0, left the framework
Np Ge Np Ge Np Ge Np Np Ge, ×1, 17.23, +39.6
Np Np Ge Ge Np Ge Np Ge Np, ×1, 17.87, +50.0, left the framework

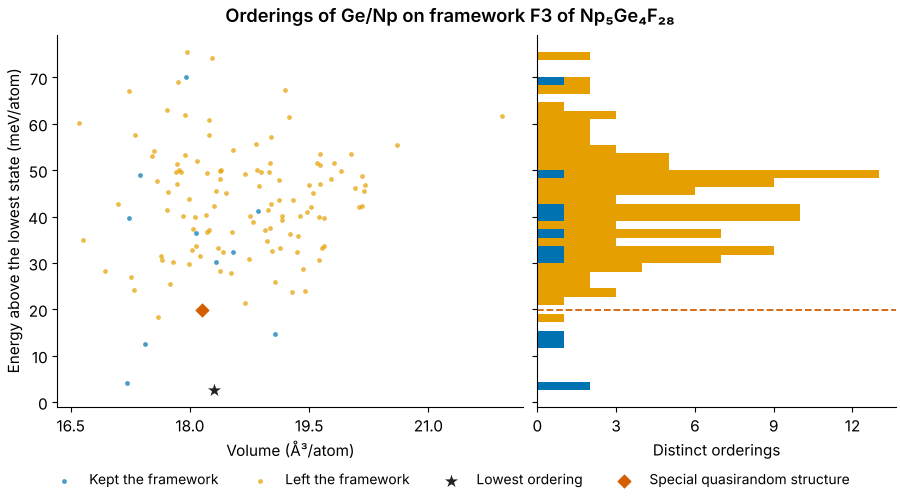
The 126 distinct orderings of Ge/Np in the 37-atom cell of framework F3 lie from +2.6 to +75.6 meV/atom once relaxed. The special quasirandom structure lies at +19.9. The mean over all arrangements is +42.5. In 115 the atoms left the framework.
